# The search for the structures of GdTc4Pt12

GdTc4Pt12 is treated as an alloy, with no charges. A search relaxed 40387 starts, in cells of up to 51 atoms, and found 4793 distinct states, numbered from the lowest. These energies come from a learned interatomic potential, not from DFT, and are for static structures at zero pressure. They are in meV per atom above the lowest state. A structure is given by its space group, its conventional cell in Å and degrees, and one atom of each site, with its Wyckoff position and fractional coordinates. Wave vectors and meshes refer to the primitive cell that was calculated, which isn't always the one printed. An atom's neighbours are those within 1.2 times the distance of its nearest, with each distance scaled by the two atoms' covalent radii, and any within the sum of those radii.

## The course of the search

Of the states, 50 lie within 5 meV/atom of the lowest, 264 within 10, 1326 within 25, 3020 within 50 and 3587 within 100. After the first search, 3 more lineages each began from starts of their own, and then all were merged. Before the merger the first search ended at +7.9 meV/atom, and the others at +2.5, +3.1 and +1.0. No start reached the lowest state directly: it came from changing or reordering another, so a lower state may well exist. Within 50 meV/atom of it, starts reached 3013 states, 2422 of them only once and 149 twice. By the Chao1 estimate about 19546 more in that range were missed.

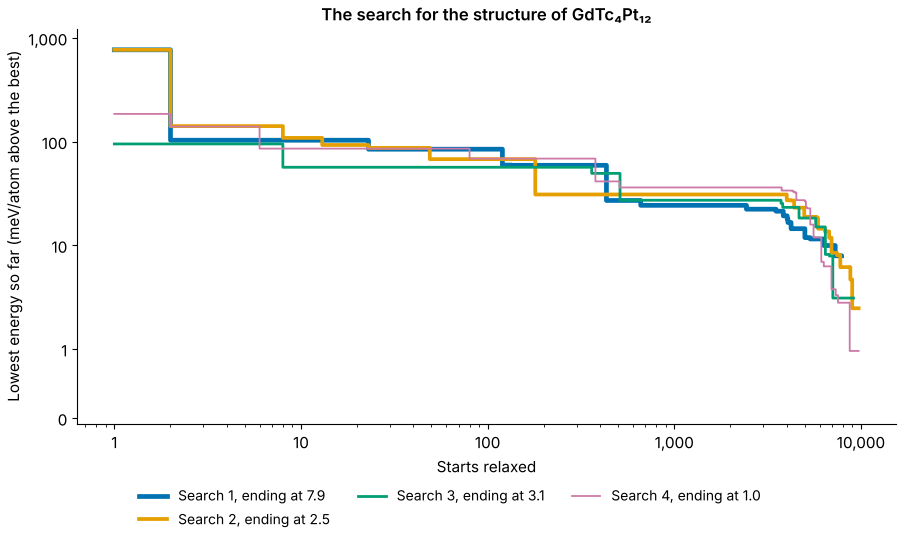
The lowest energy against the number of starts in 4 independent searches, which ended at 7.9, 2.5, 3.1 and 1.0 meV/atom above the lowest state. They were then merged, and 3,960 more starts, not shown, found nothing lower. The energy axis is linear up to 1 meV/atom and logarithmic above.

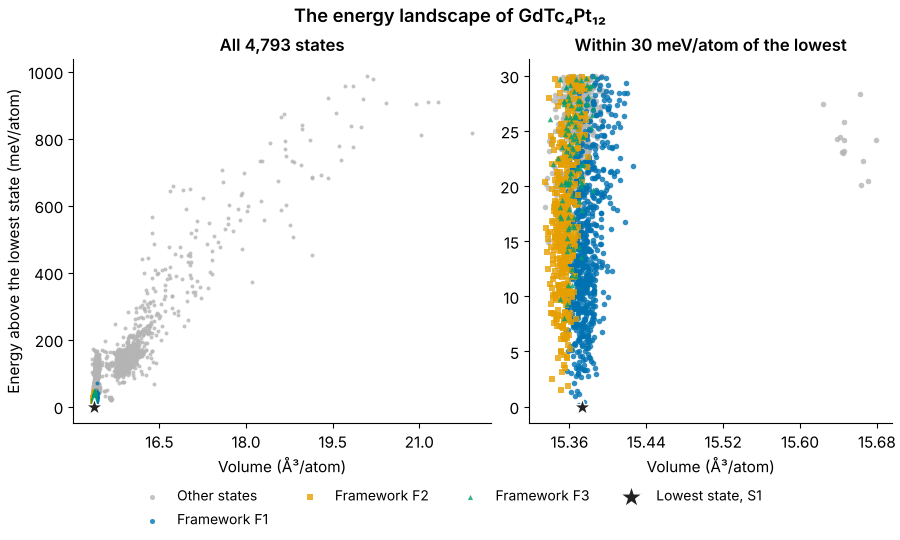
The energy and volume of the 4,793 states that the search relaxed fully, of which 1,734 lie within 30 meV/atom of the lowest. The lowest, S1, has space group Cm and 15.37 Å³/atom. Only the lower starts were followed to the end, so high states are under-counted. A framework's colour marks any state that loosely matches its geometry, in a cell of any size.

## The low-lying structures

S1, with 34 atoms in the cell that was calculated:
Cm; a 16.259, b 3.904, c 16.470, α 90.0, β 90.1, γ 90.0
Gd 2a 0.092 0.500 0.002
Gd 2a 0.354 0.000 0.942
Tc 2a 0.438 0.500 0.589
Tc 2a 0.417 0.000 0.691
Tc 2a 0.065 0.500 0.615
Tc 2a 0.142 0.000 0.272
Tc 2a 0.173 0.000 0.640
Tc 2a 0.006 0.000 0.352
Tc 2a 0.329 0.000 0.562
Tc 2a 0.035 0.500 0.251
Pt 2a 0.240 0.000 0.414
Pt 2a 0.176 0.500 0.160
Pt 2a 0.003 0.500 0.843
Pt 2a 0.291 0.000 0.189
Pt 2a 0.390 0.000 0.329
Pt 2a 0.212 0.000 0.040
Pt 2a 0.058 0.000 0.132
Pt 2a 0.267 0.500 0.302
Pt 2a 0.085 0.000 0.504
Pt 2a 0.118 0.000 0.875
Pt 2a 0.031 0.000 0.726
Pt 2a 0.328 0.500 0.071
Pt 2a 0.444 0.000 0.101
Pt 2a 0.234 0.500 0.900
Pt 2a 0.358 0.500 0.446
Pt 2a 0.387 0.500 0.812
Pt 2a 0.208 0.500 0.531
Pt 2a 0.472 0.000 0.475
Pt 2a 0.267 0.000 0.784
Pt 2a 0.121 0.500 0.385
Pt 2a 0.414 0.500 0.216
Pt 2a 0.298 0.500 0.671
Pt 2a 0.151 0.500 0.753
Pt 2a 0.473 0.500 0.971
Gd has 14 neighbours at 2.79–3.90 Å (uncounted ones from 3.99); Tc has 12 neighbours at 2.56–2.89 Å; Pt has 4 to 12 neighbours at 2.62–3.00 Å (uncounted ones from 2.77).
Volume 15.37 Å³/atom. Energy 0.0 meV/atom.

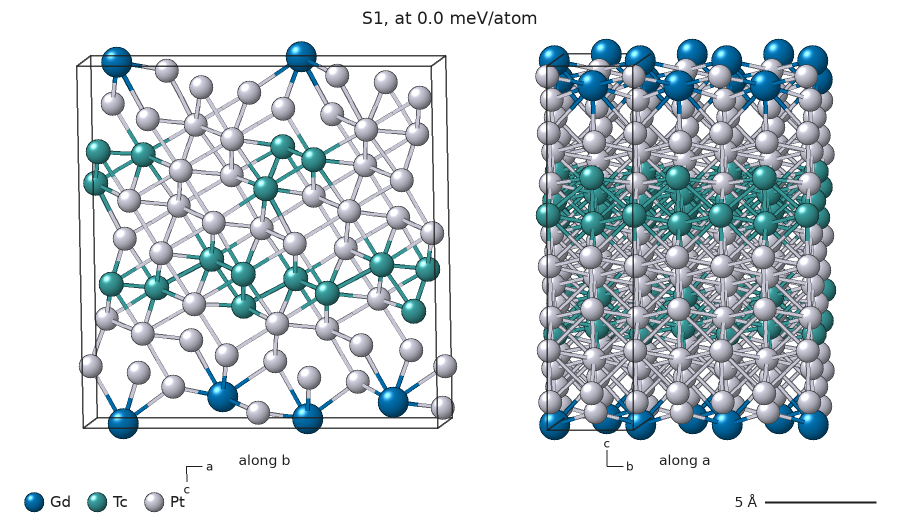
S1, at 0.0 meV/atom, seen along b (left) and along a (right), with its conventional cell outlined.

S2, with 34 atoms in the cell that was calculated:
Cm; a 16.231, b 3.902, c 16.502, α 90.0, β 90.1, γ 90.0
Gd 2a 0.594 0.000 0.002
Gd 2a 0.855 0.500 0.942
Tc 2a 0.948 0.000 0.590
Tc 2a 0.918 0.500 0.691
Tc 2a 0.558 0.000 0.615
Tc 2a 0.644 0.500 0.272
Tc 2a 0.509 0.500 0.352
Tc 2a 0.715 0.000 0.530
Tc 2a 0.823 0.500 0.558
Tc 2a 0.536 0.000 0.251
Pt 2a 0.740 0.500 0.416
Pt 2a 0.678 0.000 0.160
Pt 2a 0.504 0.000 0.844
Pt 2a 0.793 0.500 0.189
Pt 2a 0.892 0.500 0.330
Pt 2a 0.714 0.500 0.040
Pt 2a 0.560 0.500 0.132
Pt 2a 0.769 0.000 0.302
Pt 2a 0.589 0.500 0.501
Pt 2a 0.620 0.500 0.874
Pt 2a 0.533 0.500 0.728
Pt 2a 0.830 0.000 0.072
Pt 2a 0.946 0.500 0.102
Pt 2a 0.736 0.000 0.899
Pt 2a 0.679 0.500 0.638
Pt 2a 0.858 0.000 0.448
Pt 2a 0.889 0.000 0.813
Pt 2a 0.973 0.500 0.475
Pt 2a 0.770 0.500 0.784
Pt 2a 0.623 0.000 0.386
Pt 2a 0.916 0.000 0.217
Pt 2a 0.803 0.000 0.669
Pt 2a 0.653 0.000 0.753
Pt 2a 0.975 0.000 0.972
Gd has 14 neighbours at 2.80–3.90 Å (uncounted ones from 3.98); Tc has 12 neighbours at 2.56–2.92 Å; Pt has 4 to 12 neighbours at 2.64–3.02 Å (uncounted ones from 2.84).
Volume 15.37 Å³/atom. Energy +0.2 meV/atom.

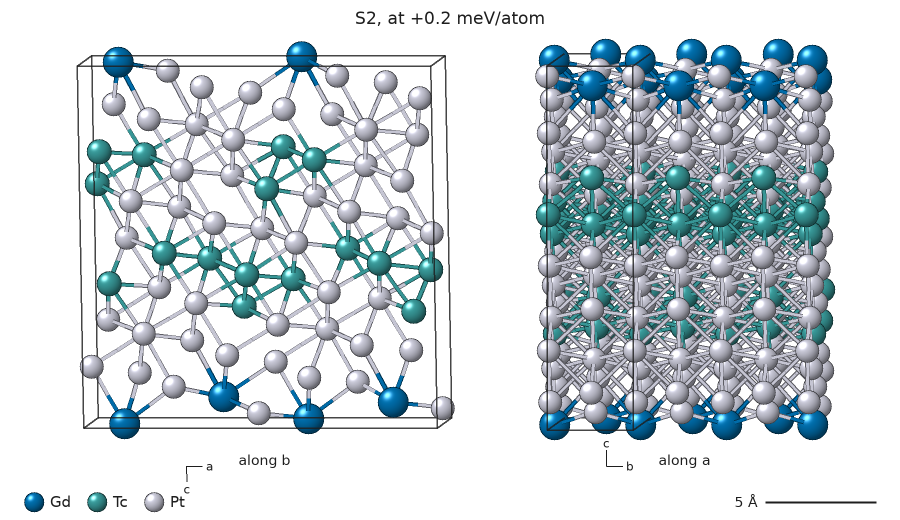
S2, at +0.2 meV/atom, seen along b (left) and along a (right), with its conventional cell outlined.

S3, with 34 atoms in the cell that was calculated:
Cm; a 16.245, b 3.906, c 16.476, α 90.0, β 90.0, γ 90.0
Gd 2a 0.094 0.500 0.002
Gd 2a 0.356 0.000 0.942
Tc 2a 0.441 0.500 0.590
Tc 2a 0.420 0.000 0.691
Tc 2a 0.068 0.500 0.616
Tc 2a 0.176 0.000 0.641
Tc 2a 0.005 0.000 0.351
Tc 2a 0.332 0.000 0.562
Tc 2a 0.030 0.500 0.249
Tc 2a 0.421 0.500 0.218
Pt 2a 0.243 0.000 0.416
Pt 2a 0.178 0.500 0.157
Pt 2a 0.005 0.500 0.843
Pt 2a 0.297 0.000 0.190
Pt 2a 0.390 0.000 0.328
Pt 2a 0.215 0.000 0.043
Pt 2a 0.060 0.000 0.130
Pt 2a 0.273 0.500 0.302
Pt 2a 0.089 0.000 0.503
Pt 2a 0.120 0.000 0.875
Pt 2a 0.034 0.000 0.726
Pt 2a 0.148 0.000 0.272
Pt 2a 0.332 0.500 0.073
Pt 2a 0.445 0.000 0.104
Pt 2a 0.236 0.500 0.900
Pt 2a 0.361 0.500 0.448
Pt 2a 0.389 0.500 0.813
Pt 2a 0.211 0.500 0.531
Pt 2a 0.475 0.000 0.475
Pt 2a 0.270 0.000 0.785
Pt 2a 0.120 0.500 0.386
Pt 2a 0.301 0.500 0.671
Pt 2a 0.154 0.500 0.753
Pt 2a 0.475 0.500 0.971
Gd has 14 neighbours at 2.79–3.91 Å (uncounted ones from 3.98); Tc has 12 neighbours at 2.56–2.89 Å; Pt has 4 to 12 neighbours at 2.62–3.04 Å (uncounted ones from 2.78).
Volume 15.38 Å³/atom. Energy +0.4 meV/atom.

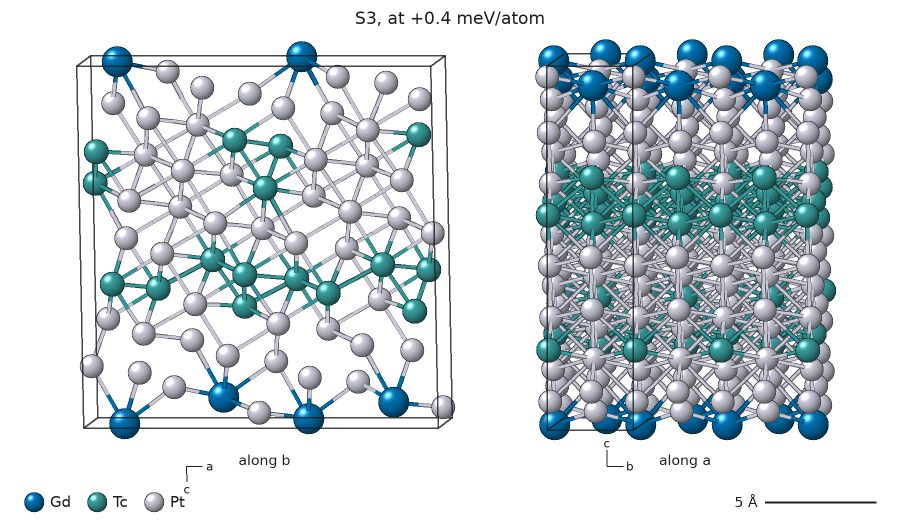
S3, at +0.4 meV/atom, seen along b (left) and along a (right), with its conventional cell outlined.

S4, with 34 atoms in the cell that was calculated:
Cm; a 16.313, b 3.915, c 16.359, α 90.0, β 90.2, γ 90.0
Gd 2a 0.094 0.500 0.997
Gd 2a 0.357 0.000 0.059
Tc 2a 0.383 0.000 0.672
Tc 2a 0.277 0.500 0.696
Tc 2a 0.183 0.000 0.354
Tc 2a 0.354 0.500 0.558
Tc 2a 0.324 0.000 0.440
Tc 2a 0.411 0.500 0.782
Tc 2a 0.295 0.500 0.329
Tc 2a 0.157 0.500 0.250
Pt 2a 0.440 0.500 0.416
Pt 2a 0.243 0.000 0.586
Pt 2a 0.180 0.500 0.842
Pt 2a 0.007 0.500 0.157
Pt 2a 0.296 0.000 0.809
Pt 2a 0.215 0.000 0.960
Pt 2a 0.059 0.000 0.869
Pt 2a 0.413 0.000 0.304
Pt 2a 0.094 0.000 0.498
Pt 2a 0.121 0.000 0.127
Pt 2a 0.065 0.500 0.385
Pt 2a 0.038 0.000 0.271
Pt 2a 0.151 0.000 0.727
Pt 2a 0.330 0.500 0.928
Pt 2a 0.444 0.000 0.899
Pt 2a 0.235 0.500 0.099
Pt 2a 0.498 0.500 0.641
Pt 2a 0.390 0.500 0.188
Pt 2a 0.213 0.500 0.470
Pt 2a 0.468 0.000 0.528
Pt 2a 0.267 0.000 0.216
Pt 2a 0.028 0.500 0.753
Pt 2a 0.123 0.500 0.613
Pt 2a 0.475 0.500 0.029
Gd has 14 neighbours at 2.80–3.92 Å (uncounted ones from 4.00); Tc has 12 neighbours at 2.58–2.89 Å; Pt has 4 to 12 neighbours at 2.66–2.98 Å (uncounted ones from 2.80).
Volume 15.37 Å³/atom. Energy +1.0 meV/atom.

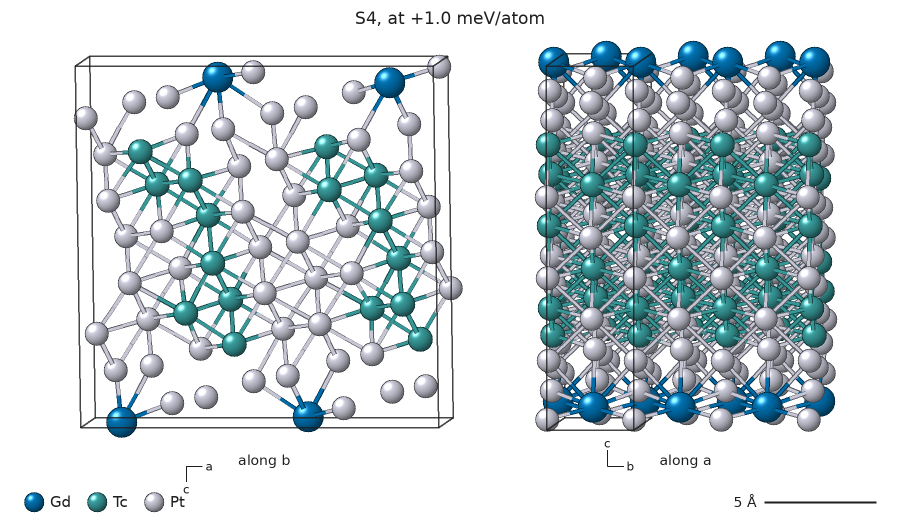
S4, at +1.0 meV/atom, seen along b (left) and along a (right), with its conventional cell outlined.

S5, with 34 atoms in the cell that was calculated:
Cm; a 16.263, b 3.911, c 16.433, α 90.0, β 90.1, γ 90.0
Gd 2a 0.775 0.000 0.925
Gd 2a 0.537 0.000 0.985
Tc 2a 0.827 0.500 0.652
Tc 2a 0.856 0.500 0.287
Tc 2a 0.721 0.000 0.678
Tc 2a 0.803 0.000 0.544
Tc 2a 0.772 0.500 0.420
Tc 2a 0.718 0.500 0.203
Tc 2a 0.745 0.000 0.313
Tc 2a 0.633 0.500 0.339
Pt 2a 0.887 0.000 0.398
Pt 2a 0.596 0.500 0.711
Pt 2a 0.626 0.000 0.825
Pt 2a 0.950 0.500 0.141
Pt 2a 0.741 0.500 0.793
Pt 2a 0.656 0.500 0.954
Pt 2a 0.511 0.500 0.855
Pt 2a 0.540 0.500 0.482
Pt 2a 0.601 0.000 0.230
Pt 2a 0.511 0.000 0.369
Pt 2a 0.979 0.000 0.256
Pt 2a 0.689 0.500 0.569
Pt 2a 0.895 0.500 0.887
Pt 2a 0.687 0.000 0.085
Pt 2a 0.571 0.500 0.113
Pt 2a 0.947 0.000 0.623
Pt 2a 0.833 0.000 0.175
Pt 2a 0.661 0.000 0.452
Pt 2a 0.916 0.500 0.512
Pt 2a 0.974 0.500 0.737
Pt 2a 0.571 0.000 0.597
Pt 2a 0.859 0.000 0.768
Pt 2a 0.917 0.000 0.026
Pt 2a 0.801 0.500 0.054
Gd has 14 neighbours at 2.79–3.91 Å (uncounted ones from 3.99); Tc has 12 neighbours at 2.58–2.88 Å; Pt has 4 to 12 neighbours at 2.63–3.00 Å (uncounted ones from 2.77).
Volume 15.37 Å³/atom. Energy +1.1 meV/atom.

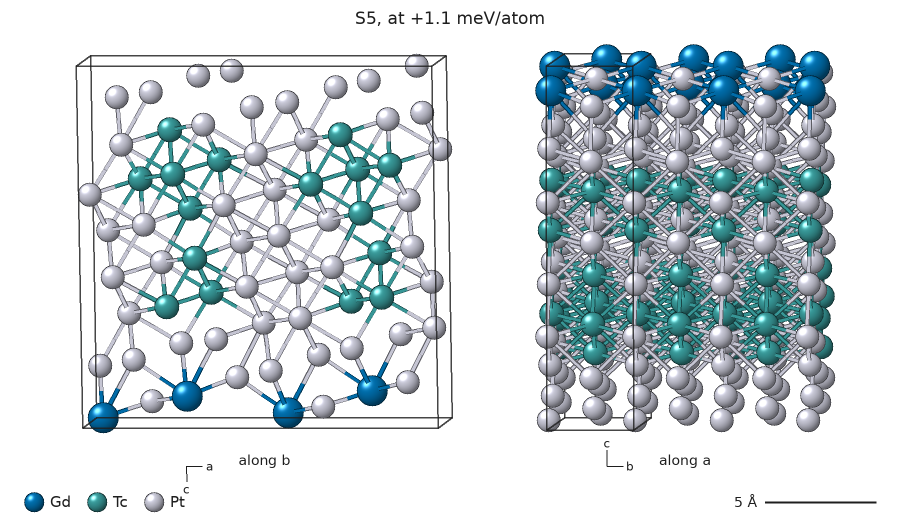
S5, at +1.1 meV/atom, seen along b (left) and along a (right), with its conventional cell outlined.

S6, with 34 atoms in the cell that was calculated:
Cm; a 16.220, b 3.907, c 16.486, α 90.0, β 90.1, γ 90.0
Gd 2a 0.096 0.500 0.997
Gd 2a 0.359 0.000 0.935
Tc 2a 0.385 0.000 0.324
Tc 2a 0.277 0.500 0.298
Tc 2a 0.189 0.000 0.636
Tc 2a 0.480 0.000 0.460
Tc 2a 0.325 0.000 0.556
Tc 2a 0.117 0.500 0.383
Tc 2a 0.010 0.000 0.355
Tc 2a 0.299 0.500 0.660
Pt 2a 0.442 0.500 0.578
Pt 2a 0.243 0.000 0.408
Pt 2a 0.185 0.500 0.153
Pt 2a 0.007 0.500 0.838
Pt 2a 0.299 0.000 0.185
Pt 2a 0.217 0.000 0.036
Pt 2a 0.064 0.000 0.125
Pt 2a 0.416 0.000 0.690
Pt 2a 0.093 0.000 0.496
Pt 2a 0.123 0.000 0.869
Pt 2a 0.065 0.500 0.608
Pt 2a 0.039 0.000 0.722
Pt 2a 0.152 0.000 0.270
Pt 2a 0.333 0.500 0.064
Pt 2a 0.448 0.000 0.093
Pt 2a 0.238 0.500 0.897
Pt 2a 0.417 0.500 0.213
Pt 2a 0.363 0.500 0.435
Pt 2a 0.390 0.500 0.806
Pt 2a 0.212 0.500 0.523
Pt 2a 0.271 0.000 0.779
Pt 2a 0.033 0.500 0.244
Pt 2a 0.158 0.500 0.747
Pt 2a 0.478 0.500 0.966
Gd has 14 neighbours at 2.79–3.91 Å (uncounted ones from 3.98); Tc has 12 neighbours at 2.56–2.97 Å; Pt has 4 to 12 neighbours at 2.66–2.99 Å (uncounted ones from 2.79).
Volume 15.36 Å³/atom. Energy +1.3 meV/atom.

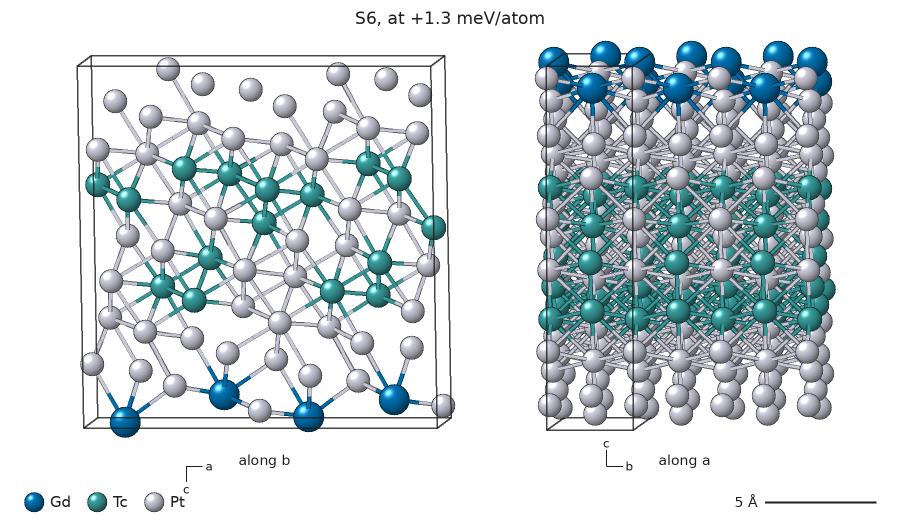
S6, at +1.3 meV/atom, seen along b (left) and along a (right), with its conventional cell outlined.

S7, with 34 atoms in the cell that was calculated:
Cm; a 16.236, b 3.909, c 16.467, α 90.0, β 90.0, γ 90.0
Gd 2a 0.090 0.500 0.999
Gd 2a 0.352 0.000 0.937
Tc 2a 0.260 0.500 0.298
Tc 2a 0.151 0.000 0.269
Tc 2a 0.178 0.000 0.643
Tc 2a 0.386 0.000 0.328
Tc 2a 0.354 0.500 0.431
Tc 2a 0.493 0.500 0.354
Tc 2a 0.286 0.500 0.669
Tc 2a 0.152 0.500 0.747
Pt 2a 0.436 0.500 0.581
Pt 2a 0.239 0.000 0.408
Pt 2a 0.178 0.500 0.155
Pt 2a 0.001 0.500 0.838
Pt 2a 0.292 0.000 0.188
Pt 2a 0.210 0.000 0.035
Pt 2a 0.058 0.000 0.128
Pt 2a 0.409 0.000 0.693
Pt 2a 0.207 0.500 0.526
Pt 2a 0.116 0.000 0.870
Pt 2a 0.058 0.500 0.612
Pt 2a 0.034 0.000 0.726
Pt 2a 0.117 0.500 0.381
Pt 2a 0.326 0.500 0.065
Pt 2a 0.442 0.000 0.096
Pt 2a 0.231 0.500 0.896
Pt 2a 0.408 0.500 0.214
Pt 2a 0.384 0.500 0.807
Pt 2a 0.320 0.000 0.554
Pt 2a 0.468 0.000 0.466
Pt 2a 0.263 0.000 0.780
Pt 2a 0.029 0.500 0.244
Pt 2a 0.089 0.000 0.497
Pt 2a 0.471 0.500 0.967
Gd has 14 neighbours at 2.79–3.91 Å (uncounted ones from 3.98); Tc has 12 neighbours at 2.54–2.91 Å; Pt has 4 to 12 neighbours at 2.63–3.00 Å (uncounted ones from 2.83).
Volume 15.37 Å³/atom. Energy +1.4 meV/atom.

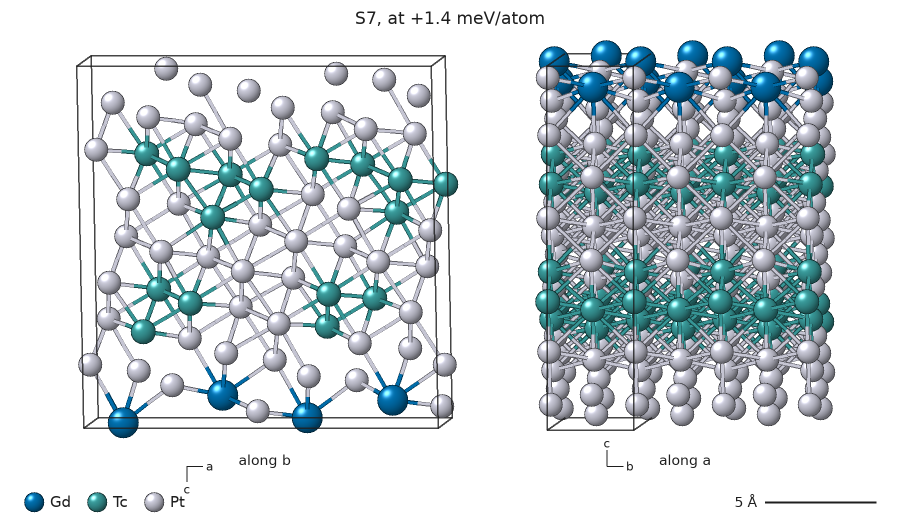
S7, at +1.4 meV/atom, seen along b (left) and along a (right), with its conventional cell outlined.

S8, with 34 atoms in the cell that was calculated:
Pm; a 10.116, b 3.903, c 14.018, α 90.0, β 109.4, γ 90.0
Gd 1a 0.971 0.000 0.852
Gd 1a 0.029 0.000 0.149
Tc 1b 0.425 0.500 0.066
Tc 1a 0.605 0.000 0.093
Tc 1a 0.898 0.000 0.551
Tc 1b 0.518 0.500 0.643
Tc 1a 0.334 0.000 0.614
Tc 1b 0.712 0.500 0.527
Tc 1a 0.450 0.000 0.203
Tc 1b 0.879 0.500 0.421
Pt 1a 0.548 0.000 0.785
Pt 1a 0.731 0.000 0.669
Pt 1b 0.351 0.500 0.757
Pt 1b 0.999 0.500 0.000
Pt 1b 0.813 0.500 0.118
Pt 1b 0.193 0.500 0.884
Pt 1a 0.151 0.000 0.729
Pt 1a 0.781 0.000 0.968
Pt 1b 0.749 0.500 0.818
Pt 1a 0.221 0.000 0.033
Pt 1b 0.941 0.500 0.696
Pt 1b 0.587 0.500 0.947
Pt 1a 0.394 0.000 0.916
Pt 1b 0.058 0.500 0.304
Pt 1b 0.254 0.500 0.180
Pt 1a 0.848 0.000 0.269
Pt 1a 0.673 0.000 0.386
Pt 1b 0.647 0.500 0.237
Pt 1b 0.114 0.500 0.586
Pt 1b 0.473 0.500 0.355
Pt 1b 0.294 0.500 0.473
Pt 1a 0.270 0.000 0.326
Pt 1a 0.083 0.000 0.448
Pt 1a 0.501 0.000 0.504
Gd has 14 neighbours at 2.79–3.90 Å; Tc has 12 neighbours at 2.53–2.94 Å; Pt has 4 to 12 neighbours at 2.64–2.95 Å (uncounted ones from 2.79).
Volume 15.35 Å³/atom. Energy +1.5 meV/atom.

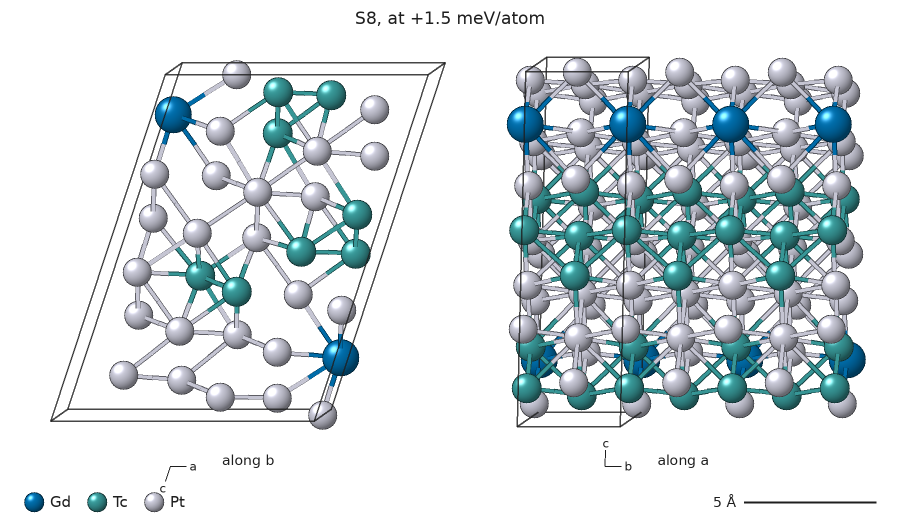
S8, at +1.5 meV/atom, seen along b (left) and along a (right), with its conventional cell outlined.

S9, with 34 atoms in the cell that was calculated:
Pm; a 10.119, b 3.909, c 14.008, α 90.0, β 109.5, γ 90.0
Gd 1a 0.970 0.000 0.851
Gd 1a 0.031 0.000 0.148
Tc 1b 0.417 0.500 0.054
Tc 1b 0.573 0.500 0.940
Tc 1a 0.394 0.000 0.916
Tc 1a 0.669 0.000 0.389
Tc 1b 0.284 0.500 0.470
Tc 1b 0.699 0.500 0.523
Tc 1a 0.102 0.000 0.446
Tc 1a 0.513 0.000 0.500
Pt 1a 0.548 0.000 0.794
Pt 1a 0.727 0.000 0.671
Pt 1b 0.353 0.500 0.766
Pt 1b 0.000 0.500 0.000
Pt 1b 0.812 0.500 0.116
Pt 1b 0.190 0.500 0.885
Pt 1a 0.153 0.000 0.735
Pt 1a 0.609 0.000 0.085
Pt 1a 0.781 0.000 0.969
Pt 1b 0.750 0.500 0.822
Pt 1a 0.224 0.000 0.031
Pt 1b 0.938 0.500 0.694
Pt 1a 0.909 0.000 0.550
Pt 1b 0.057 0.500 0.305
Pt 1b 0.250 0.500 0.178
Pt 1a 0.850 0.000 0.271
Pt 1b 0.526 0.500 0.637
Pt 1a 0.328 0.000 0.610
Pt 1b 0.646 0.500 0.237
Pt 1b 0.122 0.500 0.585
Pt 1b 0.472 0.500 0.360
Pt 1a 0.271 0.000 0.333
Pt 1a 0.453 0.000 0.211
Pt 1b 0.873 0.500 0.412
Gd has 14 neighbours at 2.79–3.91 Å (uncounted ones from 3.99, among them Tc); Tc has 12 neighbours at 2.55–2.95 Å; Pt has 4 to 12 neighbours at 2.62–2.95 Å (uncounted ones from 2.80).
Volume 15.36 Å³/atom. Energy +1.9 meV/atom.

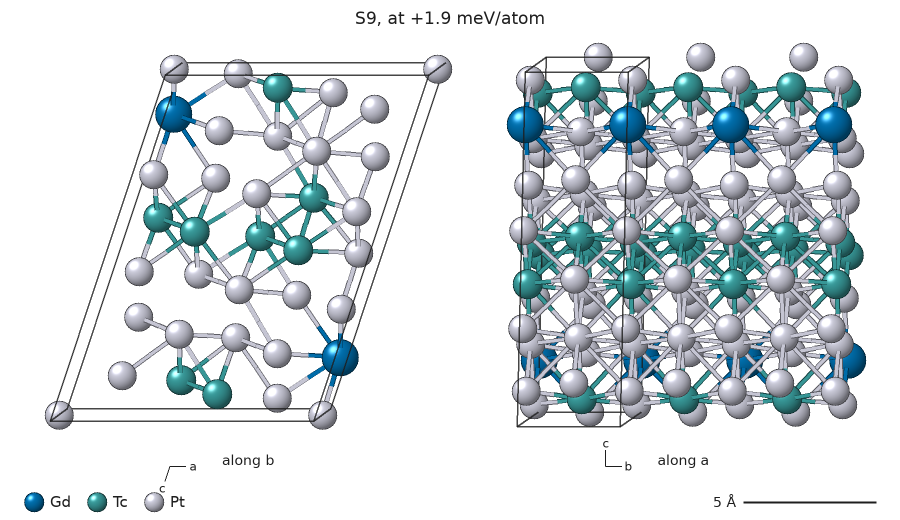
S9, at +1.9 meV/atom, seen along b (left) and along a (right), with its conventional cell outlined.

S10, with 34 atoms in the cell that was calculated:
Cm; a 16.275, b 3.916, c 16.392, α 90.0, β 90.2, γ 90.0
Gd 2a 0.091 0.500 0.003
Gd 2a 0.353 0.000 0.064
Tc 2a 0.382 0.000 0.674
Tc 2a 0.267 0.500 0.700
Tc 2a 0.178 0.000 0.359
Tc 2a 0.355 0.500 0.569
Tc 2a 0.319 0.000 0.442
Tc 2a 0.495 0.500 0.646
Tc 2a 0.292 0.500 0.336
Tc 2a 0.153 0.500 0.256
Pt 2a 0.435 0.500 0.420
Pt 2a 0.241 0.000 0.590
Pt 2a 0.178 0.500 0.847
Pt 2a 0.003 0.500 0.162
Pt 2a 0.293 0.000 0.814
Pt 2a 0.211 0.000 0.963
Pt 2a 0.057 0.000 0.876
Pt 2a 0.409 0.000 0.308
Pt 2a 0.088 0.000 0.504
Pt 2a 0.118 0.000 0.133
Pt 2a 0.061 0.500 0.390
Pt 2a 0.034 0.000 0.276
Pt 2a 0.147 0.000 0.730
Pt 2a 0.326 0.500 0.936
Pt 2a 0.441 0.000 0.906
Pt 2a 0.232 0.500 0.105
Pt 2a 0.409 0.500 0.787
Pt 2a 0.386 0.500 0.193
Pt 2a 0.209 0.500 0.476
Pt 2a 0.465 0.000 0.534
Pt 2a 0.263 0.000 0.221
Pt 2a 0.027 0.500 0.757
Pt 2a 0.117 0.500 0.618
Pt 2a 0.472 0.500 0.034
Gd has 14 neighbours at 2.80–3.92 Å (uncounted ones from 3.99); Tc has 12 neighbours at 2.58–2.91 Å; Pt has 4 to 12 neighbours at 2.64–2.98 Å (uncounted ones from 2.79).
Volume 15.37 Å³/atom. Energy +2.1 meV/atom.

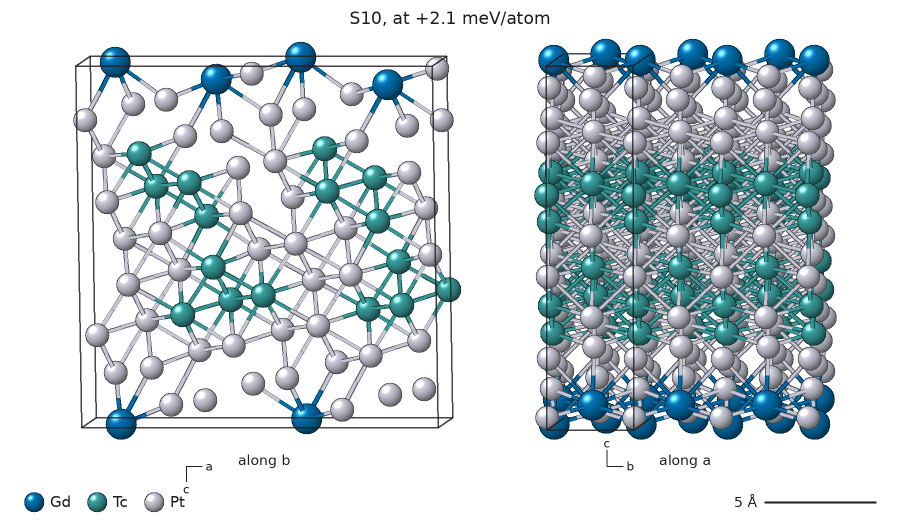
S10, at +2.1 meV/atom, seen along b (left) and along a (right), with its conventional cell outlined.

S11, with 34 atoms in the cell that was calculated:
P2/m; a 10.143, b 3.904, c 13.973, α 90.0, β 109.5, γ 90.0
Gd 2n 0.028 0.500 0.148
Tc 2n 0.456 0.500 0.218
Tc 2m 0.637 0.000 0.240
Tc 2n 0.082 0.500 0.446
Tc 2m 0.475 0.000 0.349
Pt 2m 0.582 0.000 0.936
Pt 2n 0.276 0.500 0.327
Pt 1a 0.000 0.000 0.000
Pt 2m 0.191 0.000 0.882
Pt 2n 0.849 0.500 0.270
Pt 2n 0.389 0.500 0.904
Pt 2n 0.222 0.500 0.033
Pt 2m 0.249 0.000 0.181
Pt 2m 0.060 0.000 0.304
Pt 2n 0.673 0.500 0.386
Pt 2m 0.883 0.000 0.414
Pt 2m 0.707 0.000 0.530
Pt 1h 0.500 0.500 0.500
Gd has 14 neighbours at 2.79–3.90 Å (uncounted ones from 3.98); Tc has 12 neighbours at 2.58–2.97 Å; Pt has 4 to 12 neighbours at 2.63–2.92 Å (uncounted ones from 2.82).
Volume 15.34 Å³/atom. Energy +2.5 meV/atom.

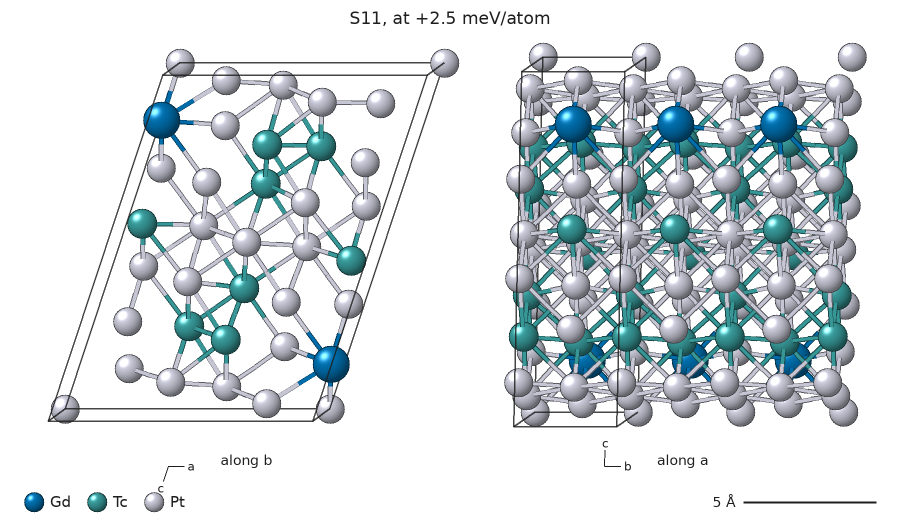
S11, at +2.5 meV/atom, seen along b (left) and along a (right), with its conventional cell outlined.

S12, with 34 atoms in the cell that was calculated:
Cm; a 16.236, b 3.907, c 16.477, α 90.0, β 90.1, γ 90.0
Gd 2a 0.086 0.500 0.001
Gd 2a 0.348 0.000 0.062
Tc 2a 0.235 0.000 0.597
Tc 2a 0.256 0.500 0.700
Tc 2a 0.145 0.000 0.727
Tc 2a 0.174 0.000 0.355
Tc 2a 0.382 0.000 0.673
Tc 2a 0.491 0.500 0.648
Tc 2a 0.283 0.500 0.332
Tc 2a 0.148 0.500 0.252
Pt 2a 0.433 0.500 0.418
Pt 2a 0.174 0.500 0.844
Pt 2a 0.497 0.000 0.161
Pt 2a 0.288 0.000 0.813
Pt 2a 0.206 0.000 0.963
Pt 2a 0.054 0.000 0.873
Pt 2a 0.406 0.000 0.306
Pt 2a 0.202 0.500 0.474
Pt 2a 0.113 0.000 0.130
Pt 2a 0.055 0.500 0.388
Pt 2a 0.030 0.000 0.274
Pt 2a 0.116 0.500 0.617
Pt 2a 0.323 0.500 0.934
Pt 2a 0.438 0.000 0.904
Pt 2a 0.227 0.500 0.104
Pt 2a 0.404 0.500 0.786
Pt 2a 0.381 0.500 0.192
Pt 2a 0.315 0.000 0.446
Pt 2a 0.467 0.000 0.534
Pt 2a 0.347 0.500 0.565
Pt 2a 0.260 0.000 0.220
Pt 2a 0.026 0.500 0.756
Pt 2a 0.086 0.000 0.503
Pt 2a 0.467 0.500 0.032
Gd has 14 neighbours at 2.79–3.91 Å (uncounted ones from 3.99); Tc has 12 neighbours at 2.54–2.88 Å; Pt has 4 to 12 neighbours at 2.63–2.99 Å (uncounted ones from 2.82).
Volume 15.37 Å³/atom. Energy +2.7 meV/atom.

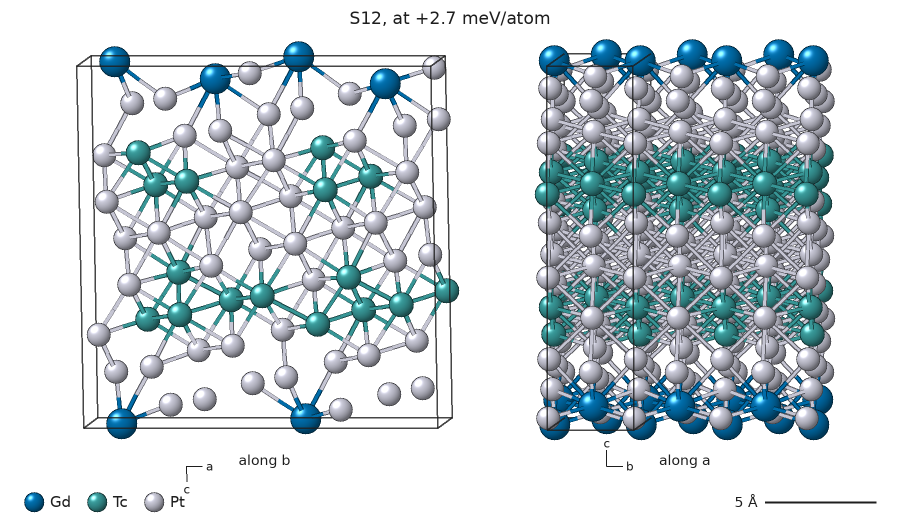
S12, at +2.7 meV/atom, seen along b (left) and along a (right), with its conventional cell outlined.

S13, with 34 atoms in the cell that was calculated:
Cm; a 16.242, b 3.906, c 16.472, α 90.0, β 90.1, γ 90.0
Gd 2a 0.277 0.500 0.075
Gd 2a 0.040 0.500 0.014
Tc 2a 0.331 0.000 0.348
Tc 2a 0.369 0.000 0.714
Tc 2a 0.224 0.500 0.321
Tc 2a 0.479 0.500 0.743
Tc 2a 0.306 0.500 0.454
Tc 2a 0.275 0.000 0.580
Tc 2a 0.244 0.500 0.685
Tc 2a 0.135 0.000 0.658
Pt 2a 0.390 0.500 0.603
Pt 2a 0.099 0.000 0.289
Pt 2a 0.129 0.500 0.174
Pt 2a 0.452 0.000 0.857
Pt 2a 0.244 0.000 0.207
Pt 2a 0.159 0.000 0.045
Pt 2a 0.014 0.000 0.144
Pt 2a 0.044 0.000 0.518
Pt 2a 0.101 0.500 0.767
Pt 2a 0.012 0.500 0.631
Pt 2a 0.192 0.000 0.430
Pt 2a 0.398 0.000 0.113
Pt 2a 0.187 0.500 0.916
Pt 2a 0.071 0.000 0.884
Pt 2a 0.451 0.500 0.377
Pt 2a 0.338 0.500 0.824
Pt 2a 0.163 0.500 0.546
Pt 2a 0.418 0.000 0.488
Pt 2a 0.221 0.000 0.798
Pt 2a 0.476 0.000 0.262
Pt 2a 0.074 0.500 0.402
Pt 2a 0.362 0.500 0.231
Pt 2a 0.419 0.500 0.976
Pt 2a 0.303 0.000 0.947
Gd has 14 neighbours at 2.79–3.91 Å (uncounted ones from 3.99); Tc has 12 neighbours at 2.57–2.91 Å; Pt has 4 to 12 neighbours at 2.63–3.01 Å (uncounted ones from 2.81).
Volume 15.37 Å³/atom. Energy +2.8 meV/atom.

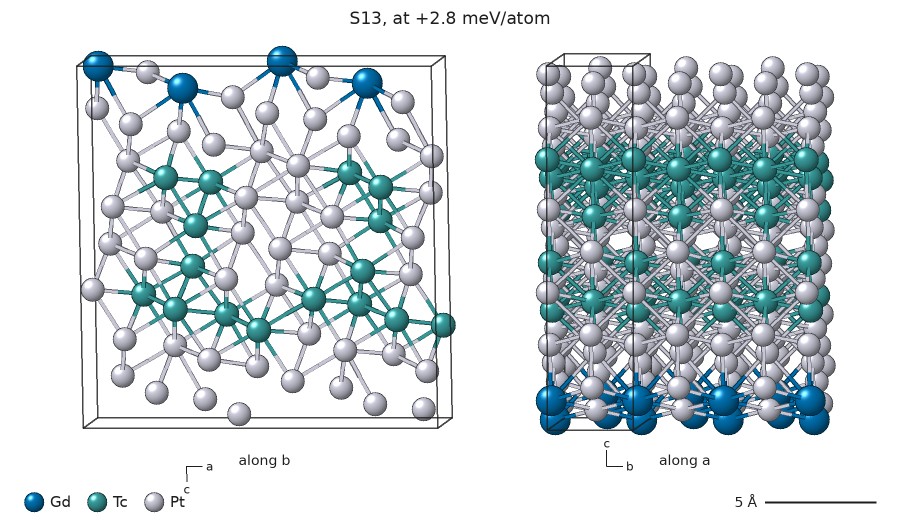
S13, at +2.8 meV/atom, seen along b (left) and along a (right), with its conventional cell outlined.

S14, with 34 atoms in the cell that was calculated:
Cm; a 16.251, b 3.916, c 16.433, α 90.0, β 90.0, γ 90.0
Gd 2a 0.095 0.500 0.997
Gd 2a 0.358 0.000 0.058
Tc 2a 0.385 0.000 0.669
Tc 2a 0.280 0.500 0.696
Tc 2a 0.184 0.000 0.352
Tc 2a 0.358 0.500 0.561
Tc 2a 0.026 0.500 0.754
Tc 2a 0.419 0.500 0.784
Tc 2a 0.293 0.500 0.325
Tc 2a 0.158 0.500 0.248
Pt 2a 0.443 0.500 0.414
Pt 2a 0.243 0.000 0.588
Pt 2a 0.181 0.500 0.840
Pt 2a 0.007 0.500 0.156
Pt 2a 0.298 0.000 0.808
Pt 2a 0.216 0.000 0.958
Pt 2a 0.063 0.000 0.865
Pt 2a 0.414 0.000 0.302
Pt 2a 0.096 0.000 0.497
Pt 2a 0.122 0.000 0.125
Pt 2a 0.065 0.500 0.383
Pt 2a 0.041 0.000 0.269
Pt 2a 0.152 0.000 0.726
Pt 2a 0.332 0.500 0.928
Pt 2a 0.446 0.000 0.896
Pt 2a 0.237 0.500 0.098
Pt 2a 0.001 0.000 0.643
Pt 2a 0.390 0.500 0.188
Pt 2a 0.214 0.500 0.469
Pt 2a 0.472 0.000 0.527
Pt 2a 0.325 0.000 0.441
Pt 2a 0.268 0.000 0.215
Pt 2a 0.122 0.500 0.615
Pt 2a 0.477 0.500 0.028
Gd has 14 neighbours at 2.80–3.92 Å (uncounted ones from 3.99); Tc has 12 neighbours at 2.53–2.91 Å; Pt has 4 to 12 neighbours at 2.64–3.02 Å (uncounted ones from 2.79).
Volume 15.38 Å³/atom. Energy +2.8 meV/atom.

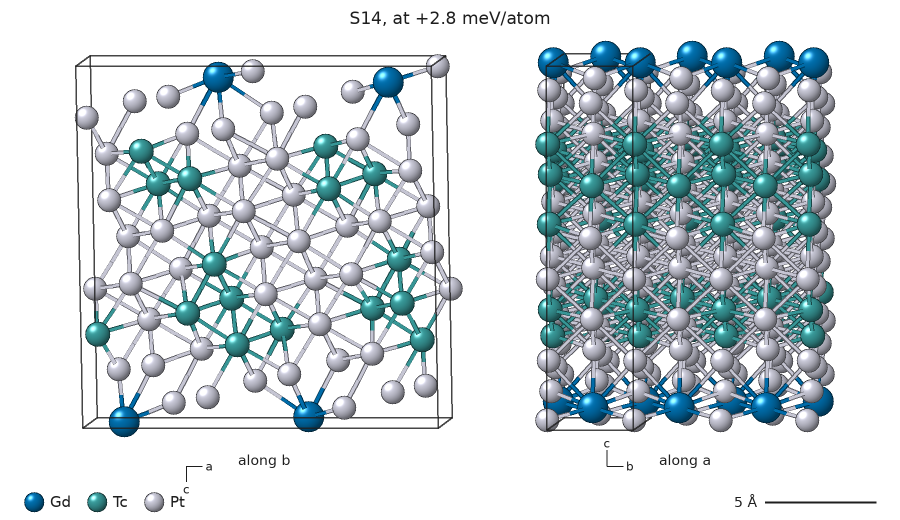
S14, at +2.8 meV/atom, seen along b (left) and along a (right), with its conventional cell outlined.

S15, with 34 atoms in the cell that was calculated:
Cm; a 16.212, b 3.905, c 16.529, α 90.0, β 90.1, γ 90.0
Gd 2a 0.093 0.500 0.005
Gd 2a 0.353 0.000 0.064
Tc 2a 0.391 0.000 0.680
Tc 2a 0.418 0.000 0.308
Tc 2a 0.028 0.000 0.279
Tc 2a 0.185 0.000 0.366
Tc 2a 0.499 0.500 0.652
Tc 2a 0.326 0.000 0.441
Tc 2a 0.415 0.500 0.785
Tc 2a 0.294 0.500 0.338
Pt 2a 0.441 0.500 0.417
Pt 2a 0.245 0.000 0.591
Pt 2a 0.179 0.500 0.848
Pt 2a 0.002 0.500 0.165
Pt 2a 0.299 0.000 0.815
Pt 2a 0.214 0.000 0.961
Pt 2a 0.057 0.000 0.878
Pt 2a 0.273 0.500 0.704
Pt 2a 0.091 0.000 0.506
Pt 2a 0.116 0.000 0.137
Pt 2a 0.063 0.500 0.390
Pt 2a 0.148 0.000 0.734
Pt 2a 0.329 0.500 0.933
Pt 2a 0.443 0.000 0.907
Pt 2a 0.233 0.500 0.108
Pt 2a 0.360 0.500 0.562
Pt 2a 0.387 0.500 0.198
Pt 2a 0.212 0.500 0.477
Pt 2a 0.474 0.000 0.537
Pt 2a 0.269 0.000 0.224
Pt 2a 0.031 0.500 0.759
Pt 2a 0.122 0.500 0.620
Pt 2a 0.152 0.500 0.255
Pt 2a 0.473 0.500 0.035
Gd has 14 neighbours at 2.80–3.90 Å; Tc has 12 neighbours at 2.58–2.93 Å; Pt has 4 to 12 neighbours at 2.62–3.04 Å (uncounted ones from 2.80).
Volume 15.39 Å³/atom. Energy +3.0 meV/atom.

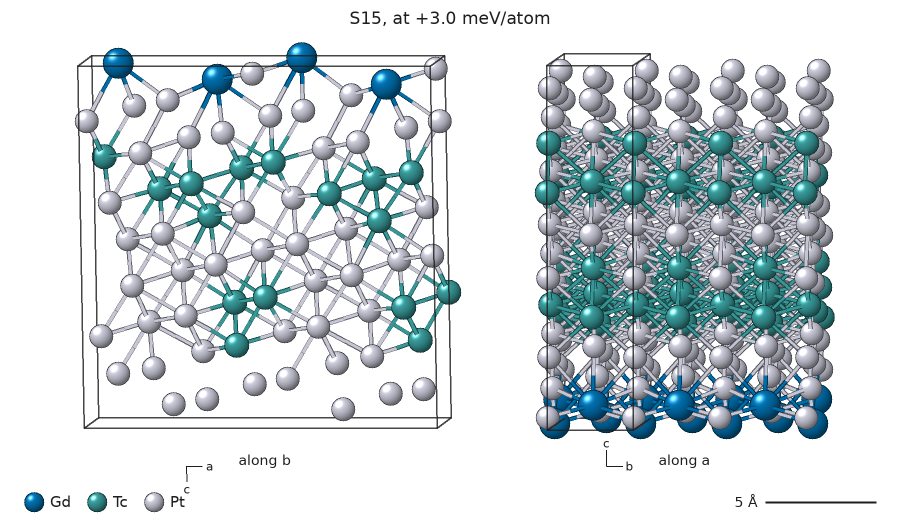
S15, at +3.0 meV/atom, seen along b (left) and along a (right), with its conventional cell outlined.

S16, with 34 atoms in the cell that was calculated:
Cm; a 16.238, b 3.912, c 16.454, α 90.0, β 90.0, γ 90.0
Gd 2a 0.093 0.500 0.003
Gd 2a 0.355 0.000 0.941
Tc 2a 0.380 0.000 0.331
Tc 2a 0.271 0.500 0.306
Tc 2a 0.181 0.000 0.647
Tc 2a 0.006 0.000 0.360
Tc 2a 0.359 0.500 0.435
Tc 2a 0.115 0.500 0.386
Tc 2a 0.290 0.500 0.674
Tc 2a 0.155 0.500 0.751
Pt 2a 0.440 0.500 0.585
Pt 2a 0.239 0.000 0.414
Pt 2a 0.181 0.500 0.158
Pt 2a 0.004 0.500 0.843
Pt 2a 0.295 0.000 0.191
Pt 2a 0.213 0.000 0.041
Pt 2a 0.060 0.000 0.131
Pt 2a 0.411 0.000 0.697
Pt 2a 0.093 0.000 0.500
Pt 2a 0.119 0.000 0.874
Pt 2a 0.061 0.500 0.617
Pt 2a 0.037 0.000 0.730
Pt 2a 0.149 0.000 0.275
Pt 2a 0.329 0.500 0.069
Pt 2a 0.444 0.000 0.099
Pt 2a 0.234 0.500 0.900
Pt 2a 0.388 0.500 0.812
Pt 2a 0.209 0.500 0.530
Pt 2a 0.471 0.000 0.469
Pt 2a 0.323 0.000 0.558
Pt 2a 0.266 0.000 0.784
Pt 2a 0.029 0.500 0.249
Pt 2a 0.413 0.500 0.218
Pt 2a 0.474 0.500 0.972
Gd has 14 neighbours at 2.79–3.91 Å (uncounted ones from 3.98); Tc has 12 neighbours at 2.54–2.89 Å; Pt has 4 to 12 neighbours at 2.64–3.00 Å (uncounted ones from 2.80).
Volume 15.37 Å³/atom. Energy +3.0 meV/atom.

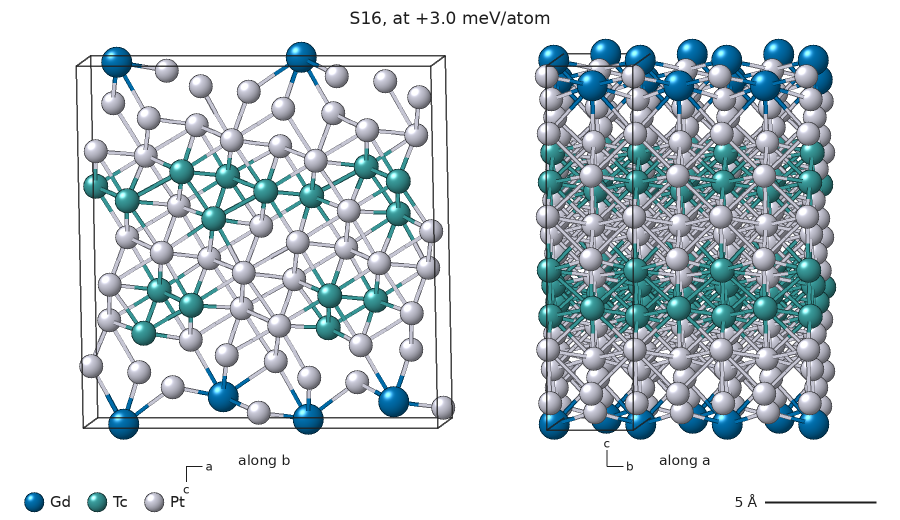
S16, at +3.0 meV/atom, seen along b (left) and along a (right), with its conventional cell outlined.

S17, with 34 atoms in the cell that was calculated:
Cm; a 16.230, b 3.906, c 16.476, α 90.0, β 90.1, γ 90.0
Gd 2a 0.092 0.500 0.999
Gd 2a 0.354 0.000 0.937
Tc 2a 0.270 0.500 0.302
Tc 2a 0.380 0.000 0.327
Tc 2a 0.185 0.000 0.637
Tc 2a 0.358 0.500 0.432
Tc 2a 0.322 0.000 0.557
Tc 2a 0.115 0.500 0.382
Tc 2a 0.006 0.000 0.355
Tc 2a 0.294 0.500 0.663
Pt 2a 0.437 0.500 0.579
Pt 2a 0.241 0.000 0.411
Pt 2a 0.180 0.500 0.154
Pt 2a 0.003 0.500 0.840
Pt 2a 0.295 0.000 0.187
Pt 2a 0.212 0.000 0.038
Pt 2a 0.059 0.000 0.126
Pt 2a 0.413 0.000 0.691
Pt 2a 0.209 0.500 0.524
Pt 2a 0.118 0.000 0.871
Pt 2a 0.062 0.500 0.611
Pt 2a 0.035 0.000 0.724
Pt 2a 0.149 0.000 0.271
Pt 2a 0.328 0.500 0.065
Pt 2a 0.443 0.000 0.095
Pt 2a 0.234 0.500 0.898
Pt 2a 0.412 0.500 0.214
Pt 2a 0.386 0.500 0.807
Pt 2a 0.091 0.000 0.496
Pt 2a 0.470 0.000 0.465
Pt 2a 0.266 0.000 0.780
Pt 2a 0.029 0.500 0.245
Pt 2a 0.153 0.500 0.748
Pt 2a 0.473 0.500 0.968
Gd has 14 neighbours at 2.79–3.91 Å (uncounted ones from 3.98); Tc has 12 neighbours at 2.57–2.90 Å; Pt has 4 to 12 neighbours at 2.65–2.99 Å (uncounted ones from 2.79).
Volume 15.36 Å³/atom. Energy +3.0 meV/atom.

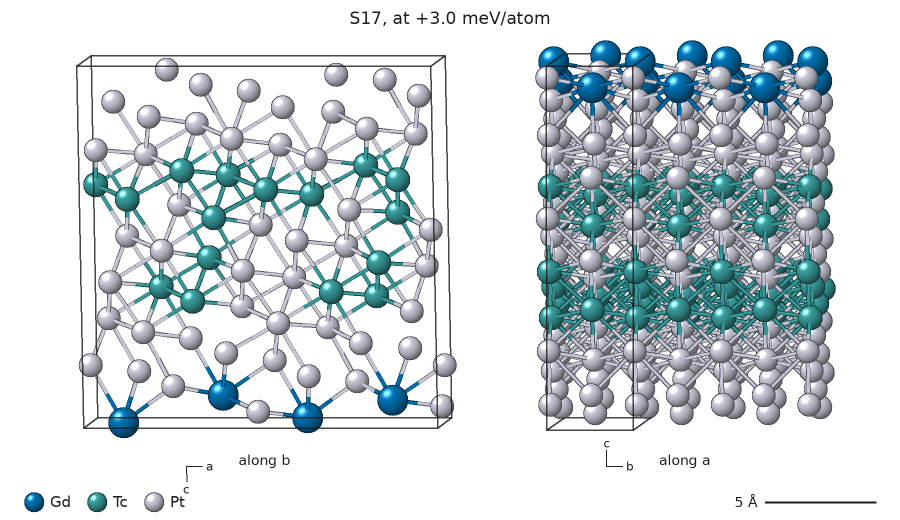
S17, at +3.0 meV/atom, seen along b (left) and along a (right), with its conventional cell outlined.

S18, with 34 atoms in the cell that was calculated:
Cm; a 16.304, b 3.914, c 16.378, α 90.0, β 90.2, γ 90.0
Gd 2a 0.089 0.500 0.996
Gd 2a 0.351 0.000 0.056
Tc 2a 0.376 0.000 0.666
Tc 2a 0.405 0.000 0.302
Tc 2a 0.269 0.500 0.692
Tc 2a 0.174 0.000 0.352
Tc 2a 0.352 0.500 0.558
Tc 2a 0.319 0.000 0.432
Tc 2a 0.295 0.500 0.326
Tc 2a 0.152 0.500 0.247
Pt 2a 0.435 0.500 0.411
Pt 2a 0.238 0.000 0.582
Pt 2a 0.176 0.500 0.839
Pt 2a 0.001 0.500 0.156
Pt 2a 0.290 0.000 0.806
Pt 2a 0.208 0.000 0.957
Pt 2a 0.055 0.000 0.867
Pt 2a 0.088 0.000 0.495
Pt 2a 0.116 0.000 0.126
Pt 2a 0.058 0.500 0.381
Pt 2a 0.030 0.000 0.269
Pt 2a 0.145 0.000 0.724
Pt 2a 0.324 0.500 0.930
Pt 2a 0.439 0.000 0.901
Pt 2a 0.385 0.500 0.187
Pt 2a 0.495 0.500 0.638
Pt 2a 0.230 0.500 0.098
Pt 2a 0.210 0.500 0.466
Pt 2a 0.463 0.000 0.526
Pt 2a 0.264 0.000 0.215
Pt 2a 0.024 0.500 0.750
Pt 2a 0.119 0.500 0.610
Pt 2a 0.407 0.500 0.782
Pt 2a 0.470 0.500 0.028
Gd has 14 neighbours at 2.80–3.91 Å (uncounted ones from 3.99); Tc has 12 neighbours at 2.56–2.89 Å; Pt has 4 to 12 neighbours at 2.62–2.99 Å (uncounted ones from 2.79).
Volume 15.37 Å³/atom. Energy +3.1 meV/atom.

S19, with 34 atoms in the cell that was calculated:
Pm; a 10.126, b 3.905, c 13.999, α 90.0, β 109.4, γ 90.0
Gd 1a 0.100 0.000 0.440
Gd 1a 0.158 0.000 0.736
Tc 1a 0.520 0.000 0.493
Tc 1b 0.704 0.500 0.525
Tc 1b 0.023 0.500 0.003
Tc 1a 0.586 0.000 0.807
Tc 1b 0.609 0.500 0.940
Tc 1a 0.795 0.000 0.970
Tc 1a 0.211 0.000 0.033
Tc 1b 0.488 0.500 0.360
Pt 1a 0.678 0.000 0.380
Pt 1a 0.353 0.000 0.621
Pt 1b 0.069 0.500 0.288
Pt 1b 0.781 0.500 0.833
Pt 1b 0.883 0.500 0.412
Pt 1b 0.133 0.500 0.589
Pt 1a 0.288 0.000 0.324
Pt 1a 0.912 0.000 0.558
Pt 1a 0.735 0.000 0.674
Pt 1a 0.859 0.000 0.263
Pt 1b 0.321 0.500 0.473
Pt 1a 0.039 0.000 0.140
Pt 1a 0.982 0.000 0.863
Pt 1b 0.191 0.500 0.893
Pt 1b 0.838 0.500 0.111
Pt 1a 0.452 0.000 0.201
Pt 1a 0.403 0.000 0.914
Pt 1a 0.636 0.000 0.086
Pt 1b 0.427 0.500 0.056
Pt 1b 0.248 0.500 0.174
Pt 1b 0.384 0.500 0.769
Pt 1b 0.655 0.500 0.235
Pt 1b 0.938 0.500 0.704
Pt 1b 0.547 0.500 0.648
Gd has 14 neighbours at 2.78–3.90 Å (uncounted ones from 3.99); Tc has 12 neighbours at 2.55–2.94 Å; Pt has 3 to 12 neighbours at 2.60–2.97 Å (uncounted ones from 2.78).
Volume 15.35 Å³/atom. Energy +3.1 meV/atom.

S20, with 34 atoms in the cell that was calculated:
Cm; a 16.267, b 3.913, c 16.405, α 90.0, β 90.2, γ 90.0
Gd 2a 0.591 0.000 0.997
Gd 2a 0.853 0.500 0.058
Tc 2a 0.882 0.500 0.669
Tc 2a 0.905 0.500 0.304
Tc 2a 0.769 0.000 0.694
Tc 2a 0.996 0.000 0.640
Tc 2a 0.856 0.000 0.563
Tc 2a 0.823 0.500 0.438
Tc 2a 0.797 0.000 0.329
Tc 2a 0.654 0.000 0.244
Pt 2a 0.938 0.000 0.412
Pt 2a 0.741 0.500 0.585
Pt 2a 0.678 0.000 0.841
Pt 2a 0.503 0.000 0.158
Pt 2a 0.794 0.500 0.808
Pt 2a 0.711 0.500 0.958
Pt 2a 0.558 0.500 0.870
Pt 2a 0.587 0.500 0.500
Pt 2a 0.618 0.500 0.130
Pt 2a 0.558 0.000 0.383
Pt 2a 0.533 0.500 0.272
Pt 2a 0.648 0.500 0.726
Pt 2a 0.827 0.000 0.932
Pt 2a 0.942 0.500 0.901
Pt 2a 0.732 0.000 0.098
Pt 2a 0.678 0.500 0.356
Pt 2a 0.888 0.000 0.190
Pt 2a 0.711 0.000 0.470
Pt 2a 0.966 0.500 0.530
Pt 2a 0.766 0.500 0.215
Pt 2a 0.527 0.000 0.751
Pt 2a 0.618 0.000 0.613
Pt 2a 0.910 0.000 0.782
Pt 2a 0.972 0.000 0.029
Gd has 14 neighbours at 2.80–3.91 Å (uncounted ones from 3.99); Tc has 12 neighbours at 2.57–2.90 Å; Pt has 4 to 12 neighbours at 2.66–3.00 Å (uncounted ones from 2.80).
Volume 15.36 Å³/atom. Energy +3.2 meV/atom.

S21, with 34 atoms in the cell that was calculated:
Cm; a 16.263, b 3.904, c 16.468, α 90.0, β 90.0, γ 90.0
Gd 2a 0.820 0.000 0.934
Gd 2a 0.582 0.000 0.995
Tc 2a 0.870 0.500 0.664
Tc 2a 0.879 0.000 0.187
Tc 2a 0.762 0.000 0.686
Tc 2a 0.517 0.500 0.263
Tc 2a 0.734 0.500 0.586
Tc 2a 0.783 0.000 0.320
Tc 2a 0.909 0.500 0.290
Tc 2a 0.675 0.500 0.348
Pt 2a 0.931 0.000 0.404
Pt 2a 0.642 0.500 0.720
Pt 2a 0.672 0.000 0.835
Pt 2a 0.991 0.500 0.152
Pt 2a 0.786 0.500 0.804
Pt 2a 0.701 0.500 0.965
Pt 2a 0.556 0.500 0.865
Pt 2a 0.586 0.500 0.491
Pt 2a 0.639 0.000 0.240
Pt 2a 0.551 0.000 0.376
Pt 2a 0.940 0.500 0.897
Pt 2a 0.614 0.500 0.124
Pt 2a 0.994 0.000 0.634
Pt 2a 0.847 0.000 0.552
Pt 2a 0.846 0.500 0.063
Pt 2a 0.701 0.000 0.462
Pt 2a 0.965 0.500 0.522
Pt 2a 0.815 0.500 0.431
Pt 2a 0.763 0.500 0.209
Pt 2a 0.519 0.000 0.748
Pt 2a 0.618 0.000 0.607
Pt 2a 0.904 0.000 0.777
Pt 2a 0.961 0.000 0.036
Pt 2a 0.731 0.000 0.093
Gd has 14 neighbours at 2.79–3.90 Å (uncounted ones from 4.00); Tc has 12 neighbours at 2.56–2.92 Å; Pt has 3 to 12 neighbours at 2.61–3.01 Å (uncounted ones from 2.77).
Volume 15.38 Å³/atom. Energy +3.3 meV/atom.

S22, with 34 atoms in the cell that was calculated:
Cm; a 16.294, b 3.913, c 16.400, α 90.0, β 90.1, γ 90.0
Gd 2a 0.092 0.500 0.998
Gd 2a 0.354 0.000 0.058
Tc 2a 0.381 0.000 0.676
Tc 2a 0.408 0.000 0.304
Tc 2a 0.275 0.500 0.698
Tc 2a 0.178 0.000 0.353
Tc 2a 0.321 0.000 0.433
Tc 2a 0.409 0.500 0.780
Tc 2a 0.298 0.500 0.329
Tc 2a 0.155 0.500 0.249
Pt 2a 0.439 0.500 0.412
Pt 2a 0.240 0.000 0.587
Pt 2a 0.178 0.500 0.842
Pt 2a 0.004 0.500 0.158
Pt 2a 0.294 0.000 0.810
Pt 2a 0.212 0.000 0.960
Pt 2a 0.057 0.000 0.870
Pt 2a 0.090 0.000 0.498
Pt 2a 0.119 0.000 0.128
Pt 2a 0.061 0.500 0.383
Pt 2a 0.033 0.000 0.271
Pt 2a 0.149 0.000 0.727
Pt 2a 0.329 0.500 0.928
Pt 2a 0.442 0.000 0.900
Pt 2a 0.233 0.500 0.100
Pt 2a 0.499 0.500 0.643
Pt 2a 0.354 0.500 0.556
Pt 2a 0.388 0.500 0.188
Pt 2a 0.210 0.500 0.468
Pt 2a 0.468 0.000 0.529
Pt 2a 0.267 0.000 0.217
Pt 2a 0.026 0.500 0.754
Pt 2a 0.122 0.500 0.613
Pt 2a 0.473 0.500 0.030
Gd has 14 neighbours at 2.79–3.91 Å (uncounted ones from 4.00); Tc has 12 neighbours at 2.55–2.88 Å; Pt has 3 to 12 neighbours at 2.62–2.99 Å (uncounted ones from 2.77).
Volume 15.38 Å³/atom. Energy +3.3 meV/atom.

S23, with 34 atoms in the cell that was calculated:
Cm; a 16.236, b 3.904, c 16.498, α 90.0, β 90.1, γ 90.0
Gd 2a 0.287 0.500 0.074
Gd 2a 0.048 0.500 0.013
Tc 2a 0.336 0.000 0.344
Tc 2a 0.366 0.000 0.714
Tc 2a 0.230 0.500 0.322
Tc 2a 0.025 0.500 0.631
Tc 2a 0.201 0.000 0.423
Tc 2a 0.259 0.500 0.688
Tc 2a 0.228 0.000 0.794
Tc 2a 0.133 0.000 0.659
Pt 2a 0.402 0.500 0.603
Pt 2a 0.109 0.000 0.288
Pt 2a 0.138 0.500 0.173
Pt 2a 0.460 0.000 0.857
Pt 2a 0.253 0.000 0.204
Pt 2a 0.168 0.000 0.044
Pt 2a 0.023 0.000 0.143
Pt 2a 0.167 0.500 0.548
Pt 2a 0.490 0.500 0.742
Pt 2a 0.052 0.000 0.517
Pt 2a 0.407 0.000 0.113
Pt 2a 0.197 0.500 0.914
Pt 2a 0.082 0.000 0.884
Pt 2a 0.461 0.500 0.374
Pt 2a 0.314 0.500 0.457
Pt 2a 0.344 0.500 0.825
Pt 2a 0.280 0.000 0.575
Pt 2a 0.434 0.000 0.487
Pt 2a 0.112 0.500 0.768
Pt 2a 0.486 0.000 0.261
Pt 2a 0.085 0.500 0.401
Pt 2a 0.371 0.500 0.232
Pt 2a 0.428 0.500 0.973
Pt 2a 0.311 0.000 0.944
Gd has 14 neighbours at 2.79–3.90 Å (uncounted ones from 4.00); Tc has 12 neighbours at 2.56–2.93 Å; Pt has 4 to 12 neighbours at 2.62–3.01 Å (uncounted ones from 2.79).
Volume 15.38 Å³/atom. Energy +3.3 meV/atom.

S24, with 34 atoms in the cell that was calculated:
Cm; a 16.306, b 3.912, c 16.385, α 90.0, β 90.3, γ 90.0
Gd 2a 0.280 0.500 0.926
Gd 2a 0.043 0.500 0.986
Tc 2a 0.332 0.000 0.653
Tc 2a 0.365 0.000 0.283
Tc 2a 0.226 0.500 0.679
Tc 2a 0.308 0.500 0.546
Tc 2a 0.338 0.500 0.178
Tc 2a 0.276 0.000 0.419
Tc 2a 0.248 0.500 0.315
Tc 2a 0.137 0.000 0.342
Pt 2a 0.390 0.500 0.400
Pt 2a 0.101 0.000 0.711
Pt 2a 0.131 0.500 0.827
Pt 2a 0.453 0.000 0.143
Pt 2a 0.246 0.000 0.794
Pt 2a 0.162 0.000 0.956
Pt 2a 0.017 0.000 0.856
Pt 2a 0.045 0.000 0.482
Pt 2a 0.103 0.500 0.232
Pt 2a 0.014 0.500 0.370
Pt 2a 0.482 0.500 0.256
Pt 2a 0.194 0.000 0.570
Pt 2a 0.401 0.000 0.889
Pt 2a 0.194 0.500 0.085
Pt 2a 0.076 0.000 0.113
Pt 2a 0.453 0.500 0.624
Pt 2a 0.165 0.500 0.454
Pt 2a 0.419 0.000 0.513
Pt 2a 0.223 0.000 0.201
Pt 2a 0.478 0.000 0.738
Pt 2a 0.075 0.500 0.598
Pt 2a 0.364 0.500 0.770
Pt 2a 0.422 0.500 0.028
Pt 2a 0.307 0.000 0.055
Gd has 14 neighbours at 2.80–3.91 Å (uncounted ones from 4.00); Tc has 12 neighbours at 2.57–2.90 Å; Pt has 3 to 12 neighbours at 2.63–2.99 Å (uncounted ones from 2.78).
Volume 15.37 Å³/atom. Energy +3.4 meV/atom.

S25, with 34 atoms in the cell that was calculated:
Cm; a 16.258, b 3.909, c 16.449, α 90.0, β 90.1, γ 90.0
Gd 2a 0.095 0.500 0.998
Gd 2a 0.357 0.000 0.058
Tc 2a 0.246 0.000 0.587
Tc 2a 0.387 0.000 0.669
Tc 2a 0.182 0.000 0.352
Tc 2a 0.356 0.500 0.560
Tc 2a 0.027 0.500 0.754
Tc 2a 0.420 0.500 0.784
Tc 2a 0.292 0.500 0.326
Tc 2a 0.157 0.500 0.250
Pt 2a 0.442 0.500 0.416
Pt 2a 0.179 0.500 0.842
Pt 2a 0.006 0.500 0.157
Pt 2a 0.299 0.000 0.810
Pt 2a 0.215 0.000 0.958
Pt 2a 0.061 0.000 0.867
Pt 2a 0.414 0.000 0.304
Pt 2a 0.275 0.500 0.697
Pt 2a 0.098 0.000 0.499
Pt 2a 0.121 0.000 0.127
Pt 2a 0.065 0.500 0.385
Pt 2a 0.039 0.000 0.271
Pt 2a 0.151 0.000 0.726
Pt 2a 0.332 0.500 0.927
Pt 2a 0.446 0.000 0.897
Pt 2a 0.236 0.500 0.099
Pt 2a 0.499 0.500 0.643
Pt 2a 0.389 0.500 0.189
Pt 2a 0.214 0.500 0.472
Pt 2a 0.474 0.000 0.528
Pt 2a 0.324 0.000 0.443
Pt 2a 0.268 0.000 0.216
Pt 2a 0.123 0.500 0.615
Pt 2a 0.476 0.500 0.029
Gd has 14 neighbours at 2.79–3.91 Å (uncounted ones from 3.99); Tc has 12 neighbours at 2.53–2.88 Å; Pt has 4 to 12 neighbours at 2.61–3.03 Å (uncounted ones from 2.78).
Volume 15.37 Å³/atom. Energy +3.4 meV/atom.

S26, with 34 atoms in the cell that was calculated:
Cm; a 16.217, b 3.904, c 16.527, α 90.0, β 90.0, γ 90.0
Gd 2a 0.598 0.000 0.994
Gd 2a 0.857 0.500 0.936
Tc 2a 0.924 0.000 0.211
Tc 2a 0.923 0.500 0.691
Tc 2a 0.533 0.500 0.722
Tc 2a 0.690 0.500 0.634
Tc 2a 0.508 0.500 0.344
Tc 2a 0.830 0.500 0.558
Tc 2a 0.533 0.000 0.242
Tc 2a 0.798 0.000 0.662
Pt 2a 0.945 0.000 0.583
Pt 2a 0.746 0.500 0.409
Pt 2a 0.681 0.000 0.151
Pt 2a 0.506 0.000 0.834
Pt 2a 0.801 0.500 0.184
Pt 2a 0.718 0.500 0.038
Pt 2a 0.563 0.500 0.124
Pt 2a 0.776 0.000 0.296
Pt 2a 0.978 0.500 0.466
Pt 2a 0.621 0.500 0.864
Pt 2a 0.567 0.000 0.609
Pt 2a 0.651 0.500 0.265
Pt 2a 0.835 0.000 0.066
Pt 2a 0.948 0.500 0.098
Pt 2a 0.737 0.000 0.892
Pt 2a 0.864 0.000 0.439
Pt 2a 0.891 0.000 0.802
Pt 2a 0.716 0.000 0.523
Pt 2a 0.894 0.500 0.322
Pt 2a 0.773 0.500 0.776
Pt 2a 0.623 0.000 0.378
Pt 2a 0.596 0.500 0.494
Pt 2a 0.656 0.000 0.745
Pt 2a 0.977 0.000 0.965
Gd has 14 neighbours at 2.80–3.90 Å; Tc has 12 neighbours at 2.59–2.93 Å; Pt has 4 to 12 neighbours at 2.62–3.05 Å (uncounted ones from 2.80).
Volume 15.39 Å³/atom. Energy +3.5 meV/atom.

S255, with 34 atoms in the cell that was calculated:
Cm; a 16.375, b 3.920, c 16.262, α 90.0, β 90.0, γ 90.0
Gd 2a 0.340 0.000 0.299
Gd 2a 0.278 0.000 0.059
Tc 2a 0.102 0.000 0.371
Tc 2a 0.132 0.500 0.476
Tc 2a 0.019 0.000 0.507
Tc 2a 0.102 0.500 0.849
Tc 2a 0.044 0.500 0.614
Tc 2a 0.211 0.000 0.820
Tc 2a 0.017 0.500 0.993
Tc 2a 0.075 0.000 0.740
Pt 2a 0.372 0.500 0.423
Pt 2a 0.153 0.500 0.090
Pt 2a 0.432 0.000 0.146
Pt 2a 0.041 0.000 0.112
Pt 2a 0.309 0.500 0.178
Pt 2a 0.214 0.500 0.331
Pt 2a 0.186 0.000 0.211
Pt 2a 0.247 0.000 0.449
Pt 2a 0.493 0.000 0.390
Pt 2a 0.402 0.500 0.024
Pt 2a 0.465 0.500 0.268
Pt 2a 0.076 0.500 0.242
Pt 2a 0.368 0.000 0.907
Pt 2a 0.157 0.000 0.594
Pt 2a 0.432 0.500 0.650
Pt 2a 0.485 0.500 0.878
Pt 2a 0.306 0.000 0.680
Pt 2a 0.335 0.500 0.792
Pt 2a 0.186 0.500 0.709
Pt 2a 0.277 0.500 0.563
Pt 2a 0.247 0.500 0.931
Pt 2a 0.128 0.000 0.965
Pt 2a 0.401 0.000 0.538
Pt 2a 0.462 0.000 0.760
Gd has 14 neighbours at 2.81–3.92 Å (uncounted ones from 3.98); Tc has 12 neighbours at 2.58–2.93 Å; Pt has 4 to 12 neighbours at 2.66–2.94 Å (uncounted ones from 2.83).
Volume 15.35 Å³/atom. Energy +9.9 meV/atom.

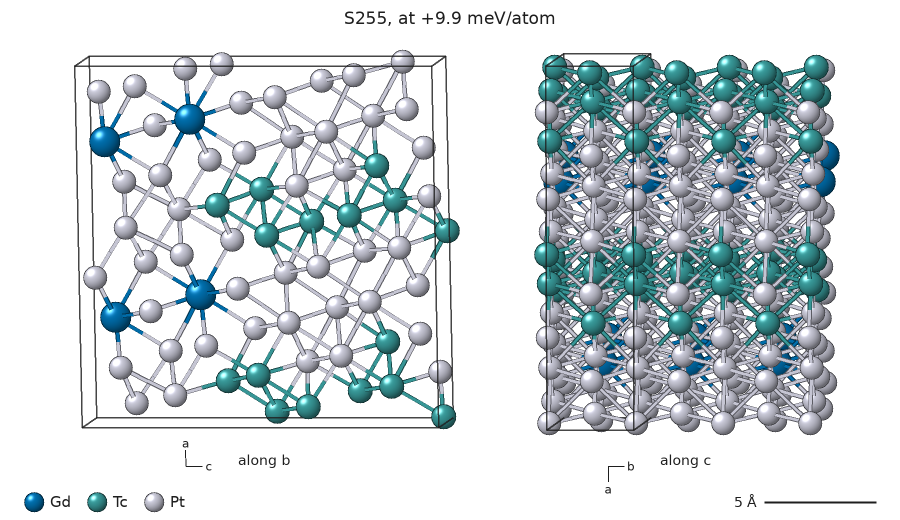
S255, at +9.9 meV/atom, seen along b (left) and along c (right), with its conventional cell outlined.

S625, with 34 atoms in the cell that was calculated:
Pm; a 10.101, b 3.911, c 14.018, α 90.0, β 109.3, γ 90.0
Gd 1b 0.072 0.500 0.303
Gd 1a 0.161 0.000 0.743
Tc 1a 0.521 0.000 0.503
Tc 1b 0.706 0.500 0.536
Tc 1b 0.023 0.500 0.008
Tc 1a 0.587 0.000 0.813
Tc 1b 0.608 0.500 0.945
Tc 1a 0.796 0.000 0.978
Tc 1a 0.213 0.000 0.039
Tc 1b 0.494 0.500 0.372
Pt 1a 0.683 0.000 0.392
Pt 1a 0.351 0.000 0.627
Pt 1a 0.101 0.000 0.452
Pt 1b 0.783 0.500 0.841
Pt 1b 0.888 0.500 0.424
Pt 1b 0.136 0.500 0.596
Pt 1a 0.294 0.000 0.336
Pt 1a 0.919 0.000 0.566
Pt 1a 0.740 0.000 0.681
Pt 1a 0.857 0.000 0.273
Pt 1b 0.319 0.500 0.482
Pt 1a 0.039 0.000 0.144
Pt 1a 0.984 0.000 0.870
Pt 1b 0.196 0.500 0.901
Pt 1b 0.835 0.500 0.117
Pt 1a 0.450 0.000 0.211
Pt 1a 0.406 0.000 0.922
Pt 1a 0.638 0.000 0.097
Pt 1b 0.431 0.500 0.064
Pt 1b 0.250 0.500 0.180
Pt 1b 0.385 0.500 0.776
Pt 1b 0.650 0.500 0.245
Pt 1b 0.943 0.500 0.713
Pt 1b 0.551 0.500 0.658
Gd has 14 neighbours at 2.80–3.91 Å (uncounted ones from 3.93, among them Tc); Tc has 11 or 12 neighbours at 2.56–2.94 Å (uncounted ones from 2.99); Pt has 4 to 12 neighbours at 2.61–2.99 Å (uncounted ones from 2.81).
Volume 15.37 Å³/atom. Energy +15.4 meV/atom.

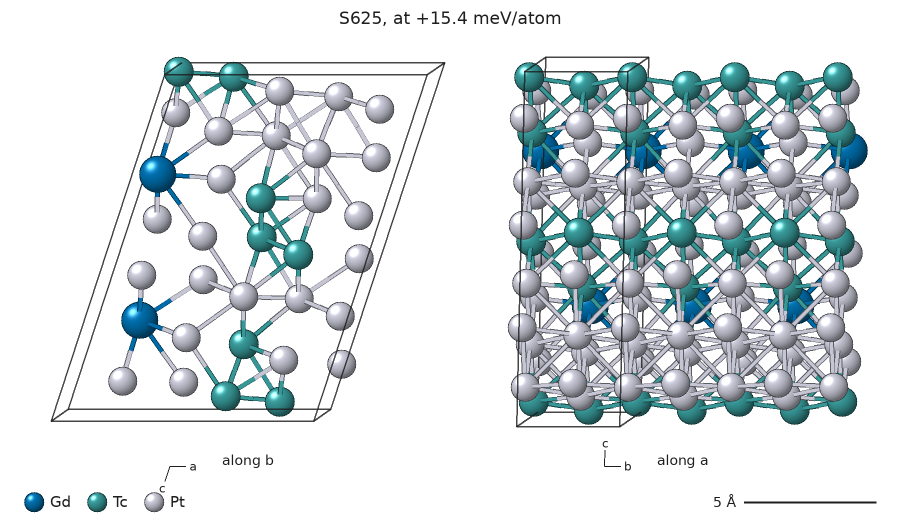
S625, at +15.4 meV/atom, seen along b (left) and along a (right), with its conventional cell outlined.

S825, with 17 atoms in the cell that was calculated:
C2/m; a 14.246, b 3.913, c 10.127, α 90.0, β 112.1, γ 90.0
Gd 2a 0.000 0.000 0.000
Tc 4i 0.582 0.000 0.476
Tc 4i 0.555 0.500 0.630
Pt 4i 0.851 0.500 0.878
Pt 4i 0.970 0.500 0.189
Pt 4i 0.884 0.000 0.696
Pt 4i 0.765 0.000 0.411
Pt 4i 0.799 0.500 0.245
Pt 4i 0.679 0.500 0.935
Gd has 14 neighbours at 2.81–3.91 Å; Tc has 11 or 12 neighbours at 2.52–2.92 Å (uncounted ones from 2.92); Pt has 3 to 12 neighbours at 2.69–2.96 Å (uncounted ones from 2.77).
Volume 15.38 Å³/atom. Energy +18.3 meV/atom.

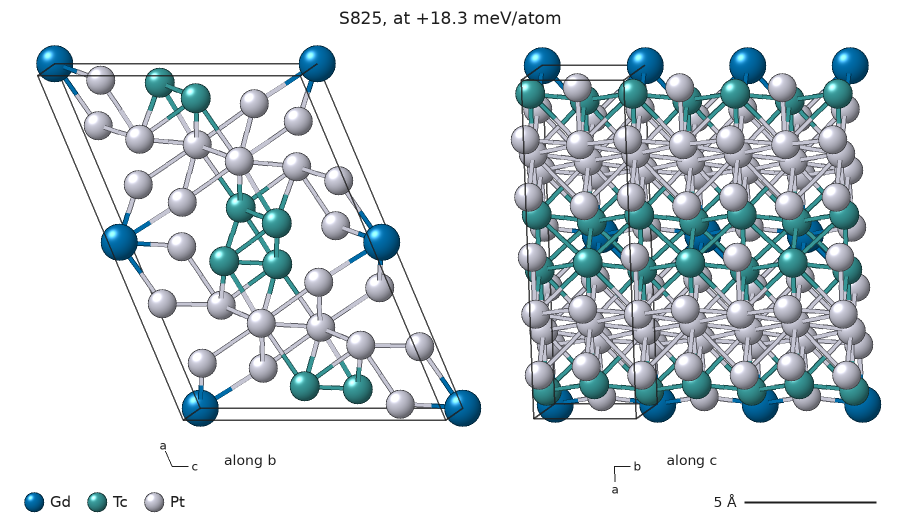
S825, at +18.3 meV/atom, seen along b (left) and along c (right), with its conventional cell outlined.

The lowest state's formation energy from the elements is -0.289 eV per atom. It lies at +51.7 meV/atom against the lowest mixture of the competing phases that were tried. At 0 K in this potential, GdTc4Pt12 is unstable against decomposition into GdPt3, GdPt5 and TcPt2. In this potential, at 100, 200, 300, 450, 600, 750 and 900 K GdTc4Pt12 is unstable, and would split into GdPt5, Tc4Pt5 and TcPt2.
